# Powder patterns and thermal motion: Cs8Na8LiGaCuAgCl20, polymorph F2

DFT here is VASP in r²SCAN+rVV10.

The nominal charges in Cs8Na8LiGaCuAgCl20 are Cs +1, Na +1, Li +1, Ga +1, Cu +1, Ag +1 and Cl -1.

The phonons here are calculated in the learned interatomic potential that was used for the structure search.

A powder pattern is how a laboratory would recognise the phase. The lines' places follow from the cell by Bragg's law, λ = 2d sin θ, and their strengths from the structure factor F = Σ f·exp(−2π² g·U·g)·exp(2πi g·r), summed over the atoms. Here g is the reciprocal vector of length 1/d, r an atom's place, U its tensor of mean square displacements, and f its scattering strength. For X-rays f starts at the atomic number and falls with sin θ/λ, and for neutrons it's a fixed length, which doesn't grow with the atomic number. Both come from standard tables for neutral, natural atoms. The wavelength is set to λ = 1.5406 Å (copper Kα₁) throughout.

Polymorph F2 is an ensemble of orderings, and the values are those of ordering F2-1 (P1, 40 atoms) alone. It stands for 95% of the weight at 300 K, which is its own and that of any other orderings that weren't calculated and are assigned to it. It is periodic, so disorder among the sites isn't included.

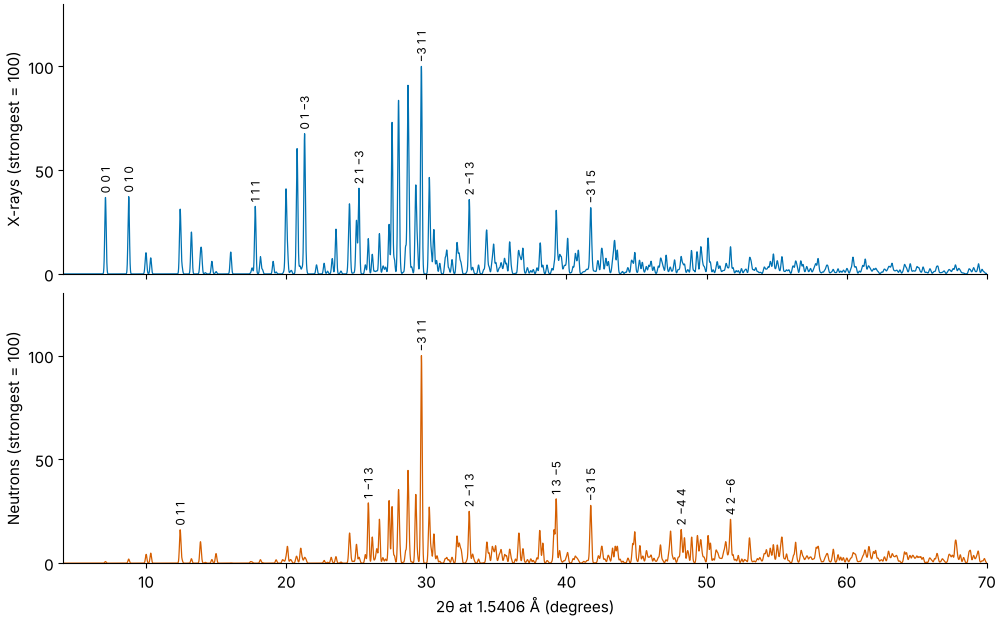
The calculated powder pattern of F2, for X-rays (top) and neutrons (bottom). Lines are given a full width of 0.12°, and some strong peaks are labelled, in the conventional cell of F2, by the reflection that adds the most at their top.

## Polymorph F2

DFT's static cell, in P1, has a = 9.187, b = 10.240 and c = 13.170 Å, with α = 101.4°, β = 106.6° and γ = 91.7°. The thermal strain comes from the learned potential's phonons in twelve strained cells. To first order it is the elastic compliance times Σ E·γ/V, where E is a mode's energy with its zero-point part, γ its Grüneisen tensor and V the volume. At 300 K that gives 1.50%, 1.02% and 1.07% along a, b and c. The cell then has a = 9.325, b = 10.346 and c = 13.311 Å, with α = 101.3°, β = 106.8° and γ = 92.5°, which is 3.4% larger in volume. The fractional coordinates are left as DFT's.

### Thermal motion

An atom of mass m has U = Σ E·e·e*/(m·ω²), averaged over the mesh's wave vectors and summed over the branches, where E is a mode's energy with its zero-point part and e the atom's part of its eigenvector. These come from the learned potential's harmonic phonons, on a mesh of 8×8×6. A finite mesh misses a little of the longest waves' motion. At 300 K the distinct sites have the following, in Å², with B = 8π²U for the mean.

| Element and Wyckoff letter | x | y | z | Least U | Middle | Greatest | Mean U | B |
| --- | --- | --- | --- | --- | --- | --- | --- | --- |
| Li a | 0.3248 | 0.2175 | 0.9668 | 0.0267 | 0.0360 | 0.0408 | 0.0345 | 2.72 |
| Na a | 0.3986 | 0.4282 | 0.7489 | 0.0257 | 0.0281 | 0.0312 | 0.0283 | 2.24 |
| Na a | 0.9991 | 0.0438 | 0.9920 | 0.0268 | 0.0324 | 0.0401 | 0.0331 | 2.61 |
| Na a | 0.2874 | 0.9268 | 0.2093 | 0.0274 | 0.0281 | 0.0615 | 0.0390 | 3.08 |
| Na a | 0.6173 | 0.3123 | 0.5334 | 0.0253 | 0.0277 | 0.0307 | 0.0279 | 2.20 |
| Na a | 0.0093 | 0.4615 | 0.5194 | 0.0233 | 0.0309 | 0.0547 | 0.0363 | 2.87 |
| Na a | 0.3998 | 0.6384 | 0.4996 | 0.0232 | 0.0308 | 0.0444 | 0.0328 | 2.59 |
| Na a | 0.6350 | 0.0940 | 0.7735 | 0.0239 | 0.0275 | 0.0480 | 0.0331 | 2.62 |
| Na a | 0.0003 | 0.2647 | 0.7516 | 0.0245 | 0.0286 | 0.0386 | 0.0306 | 2.41 |
| Cl a | 0.1132 | 0.5191 | 0.7444 | 0.0250 | 0.0260 | 0.0270 | 0.0260 | 2.05 |
| Cl a | 0.9869 | 0.7793 | 0.0151 | 0.0295 | 0.0323 | 0.0641 | 0.0420 | 3.31 |
| Cl a | 0.6933 | 0.3433 | 0.7488 | 0.0232 | 0.0260 | 0.0283 | 0.0259 | 2.04 |
| Cl a | 0.5397 | 0.6646 | 0.8873 | 0.0253 | 0.0298 | 0.0362 | 0.0305 | 2.40 |
| Cl a | 0.3142 | 0.0309 | 0.0443 | 0.0226 | 0.0297 | 0.0673 | 0.0399 | 3.15 |
| Cl a | 0.0876 | 0.3027 | 0.9787 | 0.0255 | 0.0285 | 0.0328 | 0.0289 | 2.28 |
| Cl a | 0.9756 | 0.4585 | 0.2947 | 0.0238 | 0.0314 | 0.0367 | 0.0306 | 2.42 |
| Cl a | 0.6905 | 0.0339 | 0.9688 | 0.0239 | 0.0318 | 0.0549 | 0.0369 | 2.91 |
| Cl a | 0.5107 | 0.3748 | 0.0859 | 0.0253 | 0.0404 | 0.0449 | 0.0369 | 2.91 |
| Cl a | 0.2856 | 0.6967 | 0.3021 | 0.0230 | 0.0327 | 0.0422 | 0.0326 | 2.57 |
| Cl a | 0.0469 | 0.0742 | 0.2285 | 0.0245 | 0.0362 | 0.0365 | 0.0324 | 2.56 |
| Cl a | 0.8921 | 0.2171 | 0.5229 | 0.0239 | 0.0247 | 0.0299 | 0.0262 | 2.07 |
| Cl a | 0.5998 | 0.8274 | 0.1791 | 0.0268 | 0.0371 | 0.0437 | 0.0359 | 2.83 |
| Cl a | 0.4755 | 0.0961 | 0.3821 | 0.0233 | 0.0268 | 0.0296 | 0.0266 | 2.10 |
| Cl a | 0.3205 | 0.4026 | 0.5332 | 0.0238 | 0.0263 | 0.0306 | 0.0269 | 2.12 |
| Cl a | 0.0940 | 0.7253 | 0.5099 | 0.0234 | 0.0274 | 0.0372 | 0.0294 | 2.32 |
| Cl a | 0.9177 | 0.0057 | 0.7576 | 0.0233 | 0.0276 | 0.0353 | 0.0287 | 2.27 |
| Cl a | 0.6699 | 0.5378 | 0.4702 | 0.0254 | 0.0341 | 0.0555 | 0.0383 | 3.03 |
| Cl a | 0.4979 | 0.8744 | 0.6275 | 0.0219 | 0.0252 | 0.0364 | 0.0278 | 2.20 |
| Cl a | 0.3246 | 0.1891 | 0.7837 | 0.0206 | 0.0285 | 0.0414 | 0.0301 | 2.38 |
| Cu a | 0.6325 | 0.8544 | 0.0242 | 0.0347 | 0.0488 | 0.0724 | 0.0520 | 4.10 |
| Ga a | 0.0187 | 0.6914 | 0.3151 | 0.0199 | 0.0290 | 0.0337 | 0.0275 | 2.17 |
| Ag a | 0.9008 | 0.8390 | 0.1931 | 0.0247 | 0.0365 | 0.0451 | 0.0354 | 2.80 |
| Cs a | 0.2891 | 0.6072 | 0.0210 | 0.0266 | 0.0324 | 0.0401 | 0.0330 | 2.61 |
| Cs a | 0.7900 | 0.6863 | 0.7469 | 0.0250 | 0.0296 | 0.0357 | 0.0301 | 2.38 |
| Cs a | 0.3023 | 0.3378 | 0.2541 | 0.0245 | 0.0274 | 0.0386 | 0.0302 | 2.38 |
| Cs a | 0.8047 | 0.4814 | 0.0240 | 0.0267 | 0.0281 | 0.0439 | 0.0329 | 2.60 |
| Cs a | 0.2074 | 0.0606 | 0.5032 | 0.0248 | 0.0258 | 0.0313 | 0.0273 | 2.16 |
| Cs a | 0.7053 | 0.1764 | 0.2359 | 0.0244 | 0.0315 | 0.0415 | 0.0325 | 2.56 |
| Cs a | 0.2597 | 0.8568 | 0.7860 | 0.0238 | 0.0299 | 0.0379 | 0.0305 | 2.41 |
| Cs a | 0.7342 | 0.8799 | 0.4668 | 0.0241 | 0.0286 | 0.0481 | 0.0336 | 2.65 |

| T (K) | Mean U of Li | Mean U of Na | Mean U of Cl | Mean U of Cu | Mean U of Ga | Mean U of Ag | Mean U of Cs |
| --- | --- | --- | --- | --- | --- | --- | --- |
| 0 | 0.0092 | 0.0060 | 0.0047 | 0.0048 | 0.0029 | 0.0030 | 0.0027 |
| 100 | 0.0153 | 0.0123 | 0.0115 | 0.0179 | 0.0096 | 0.0121 | 0.0107 |
| 200 | 0.0244 | 0.0222 | 0.0214 | 0.0348 | 0.0185 | 0.0237 | 0.0209 |
| 300 | 0.0345 | 0.0326 | 0.0316 | 0.0520 | 0.0275 | 0.0354 | 0.0313 |
| 400 | 0.0449 | 0.0432 | 0.0419 | 0.0692 | 0.0365 | 0.0472 | 0.0416 |
| 600 | 0.0662 | 0.0644 | 0.0627 | 0.1036 | 0.0547 | 0.0707 | 0.0624 |
| 900 | 0.0985 | 0.0964 | 0.0939 | 0.1554 | 0.0820 | 0.1059 | 0.0935 |

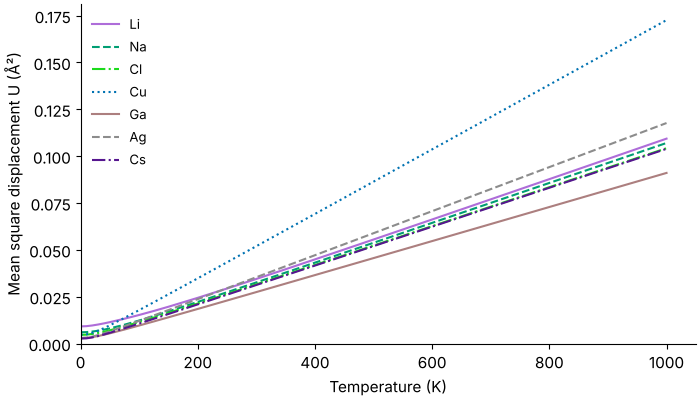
The harmonic mean square displacement along one direction in F2, averaged over directions and over each element's atoms. What remains at 0 K is zero-point motion.

### The strongest X-ray line, worked through

For 0 0 4, d = 3.1098 Å, so 2θ = 28.68° and sin θ/λ = 0.1608 per Å. Each element's sum is over its atoms in the calculated cell of 40, and holds their phases and thermal factors.

| Element | f (electrons) | Sum, real part | Imaginary part |
| --- | --- | --- | --- |
| Li | 1.86 | 0.634 | −0.700 |
| Na | 8.87 | 6.467 | 0.685 |
| Cl | 13.24 | 7.171 | 2.196 |
| Cu | 24.97 | 0.744 | 0.518 |
| Ga | 26.36 | −0.061 | 0.947 |
| Ag | 40.52 | 0.129 | −0.912 |
| Cs | 46.56 | 6.460 | 0.839 |

Adding f times each sum gives |F| = 482.2 electrons. The line's strength is |F|² times the number of equivalent reflections, 2, times the Lorentz and polarisation factor (1 + cos²2θ)/(sin²θ·cos θ) = 29.8. Neutrons have the same form without the factor 1 + cos²2θ.

### Lines

From 2θ = 3.1° to 70°, 563 distinct reflections reach 1% of the strongest for X-rays or for neutrons. These are the 150 strongest. Reflections that overlap are listed apart.

| h k l | d (Å) | 2θ (°) | Equivalents | X-ray F (electrons) | X-ray strength (strongest = 100) | Neutron F (fm) | Neutron strength (strongest = 100) |
| --- | --- | --- | --- | --- | --- | --- | --- |
| 0 0 1 | 12.4392 | 7.10 | 2 | 77.0 | 44.4 | 4.7 | 0.9 |
| 0 1 0 | 10.0878 | 8.76 | 2 | 95.6 | 44.9 | 9.3 | 2.4 |
| 0 1 −1 | 8.8327 | 10.01 | 2 | 49.7 | 9.3 | 15.6 | 5.2 |
| 1 0 −1 | 8.5556 | 10.33 | 2 | 51.5 | 9.3 | 17.3 | 6.0 |
| 0 1 1 | 7.1137 | 12.43 | 2 | 124.2 | 37.4 | 37.8 | 20.0 |
| 1 1 −1 | 6.6843 | 13.23 | 2 | 106.7 | 24.3 | 14.6 | 2.6 |
| −1 1 1 | 6.3764 | 13.88 | 2 | 70.0 | 9.5 | 31.5 | 11.1 |
| 1 1 0 | 6.3403 | 13.96 | 2 | 77.4 | 11.5 | 11.3 | 1.4 |
| 1 0 −2 | 6.0233 | 14.70 | 2 | 65.2 | 7.3 | 14.7 | 2.2 |
| 1 1 −2 | 5.5206 | 16.04 | 2 | 93.9 | 12.7 | 4.1 | 0.1 |
| 1 1 1 | 4.9816 | 17.79 | 2 | 183.4 | 39.2 | 1.2 | 0.0 |
| −1 1 2 | 4.8813 | 18.16 | 2 | 94.4 | 10.0 | 17.6 | 2.1 |
| 2 0 −1 | 4.6509 | 19.07 | 2 | 85.0 | 7.3 | 2.8 | 0.0 |
| 2 0 0 | 4.4394 | 19.98 | 2 | 225.4 | 46.6 | 22.3 | 2.7 |
| 0 2 −2 | 4.4164 | 20.09 | 2 | 118.5 | 12.7 | 42.3 | 9.8 |
| 2 0 −2 | 4.2778 | 20.75 | 2 | 78.3 | 5.2 | 14.9 | 1.1 |
| −2 1 1 | 4.2718 | 20.78 | 2 | 280.6 | 66.6 | 18.9 | 1.8 |
| 1 1 −3 | 4.2195 | 21.04 | 2 | 35.6 | 1.0 | 40.6 | 8.2 |
| 0 1 −3 | 4.1675 | 21.30 | 2 | 264.0 | 56.0 | 17.8 | 1.5 |
| 1 2 −2 | 4.1626 | 21.33 | 2 | 182.3 | 26.6 | 17.2 | 1.4 |
| 2 1 −2 | 4.0077 | 22.16 | 2 | 84.4 | 5.3 | 3.4 | 0.1 |
| 2 1 0 | 3.9134 | 22.70 | 2 | 93.9 | 6.2 | 19.4 | 1.6 |
| 1 1 2 | 3.8168 | 23.29 | 2 | 115.1 | 8.9 | 10.3 | 0.4 |
| 1 −2 2 | 3.7743 | 23.55 | 2 | 198.4 | 25.7 | 30.7 | 3.8 |
| 1 2 1 | 3.6367 | 24.46 | 2 | 145.3 | 12.7 | 23.9 | 2.1 |
| −1 2 2 | 3.6267 | 24.53 | 2 | 233.3 | 32.6 | 65.0 | 15.6 |
| 0 2 2 | 3.5569 | 25.02 | 2 | 231.7 | 30.9 | 56.0 | 11.2 |
| 2 1 −3 | 3.5327 | 25.19 | 2 | 296.1 | 49.7 | 30.0 | 3.2 |
| −2 2 1 | 3.4706 | 25.65 | 2 | 98.4 | 5.3 | 38.9 | 5.1 |
| 1 −1 3 | 3.4431 | 25.86 | 2 | 195.3 | 20.4 | 89.5 | 26.8 |
| 0 3 −1 | 3.4404 | 25.88 | 2 | 9.3 | 0.0 | 54.9 | 10.1 |
| 2 1 1 | 3.4060 | 26.14 | 2 | 147.6 | 11.4 | 69.3 | 15.7 |
| 0 3 0 | 3.3626 | 26.49 | 2 | 48.9 | 1.2 | 43.0 | 5.9 |
| 2 2 −2 | 3.3422 | 26.65 | 2 | 215.7 | 23.4 | 91.4 | 26.4 |
| 1 0 −4 | 3.2591 | 27.34 | 2 | 225.9 | 24.3 | 109.9 | 36.3 |
| 1 −3 1 | 3.2348 | 27.55 | 2 | 433.4 | 88.0 | 107.2 | 34.1 |
| 2 −1 2 | 3.2160 | 27.72 | 2 | 136.7 | 8.6 | 39.3 | 4.5 |
| −2 2 2 | 3.1882 | 27.96 | 2 | 194.4 | 17.2 | 52.6 | 8.0 |
| 1 3 −1 | 3.1817 | 28.02 | 2 | 440.1 | 87.5 | 113.8 | 37.2 |
| 0 1 −4 | 3.1727 | 28.10 | 2 | 122.6 | 6.8 | 49.8 | 7.1 |
| 1 3 −2 | 3.1270 | 28.52 | 2 | 189.1 | 15.6 | 51.5 | 7.4 |
| 0 0 4 | 3.1098 | 28.68 | 2 | 482.2 | 100.0 | 136.6 | 51.2 |
| 2 2 −3 | 3.1020 | 28.76 | 2 | 218.0 | 20.3 | 63.0 | 10.8 |
| 3 0 −1 | 3.0984 | 28.79 | 2 | 170.2 | 12.4 | 35.3 | 3.4 |
| 3 0 −2 | 3.0557 | 29.20 | 2 | 120.3 | 6.0 | 31.4 | 2.6 |
| 1 2 2 | 3.0510 | 29.25 | 2 | 334.2 | 46.1 | 121.7 | 39.2 |
| 1 3 0 | 3.0398 | 29.36 | 2 | 201.7 | 16.7 | 41.8 | 4.6 |
| −1 2 3 | 3.0179 | 29.58 | 2 | 135.1 | 7.3 | 26.5 | 1.8 |
| 1 1 3 | 3.0163 | 29.59 | 2 | 110.8 | 4.9 | 21.1 | 1.1 |
| 1 −3 2 | 3.0148 | 29.61 | 2 | 51.9 | 1.1 | 46.0 | 5.5 |
| 2 0 −4 | 3.0116 | 29.64 | 2 | 320.2 | 41.1 | 89.0 | 20.5 |
| −3 1 1 | 3.0100 | 29.66 | 2 | 428.4 | 73.5 | 196.9 | 100.0 |
| 3 0 0 | 2.9596 | 30.17 | 2 | 154.6 | 9.2 | 67.6 | 11.4 |
| 2 −2 2 | 2.9553 | 30.22 | 2 | 356.3 | 48.9 | 99.7 | 24.7 |
| −1 1 4 | 2.9425 | 30.35 | 2 | 165.2 | 10.4 | 43.0 | 4.6 |
| −3 1 2 | 2.9263 | 30.52 | 2 | 203.5 | 15.6 | 63.8 | 10.0 |
| 3 −1 0 | 2.9248 | 30.54 | 2 | 119.4 | 5.4 | 37.6 | 3.5 |
| 3 1 −2 | 2.9226 | 30.56 | 2 | 125.5 | 5.9 | 45.8 | 5.1 |
| 0 2 3 | 2.9074 | 30.73 | 2 | 134.6 | 6.7 | 27.8 | 1.9 |
| 2 1 2 | 2.8863 | 30.96 | 2 | 129.9 | 6.2 | 21.9 | 1.1 |
| 3 0 −3 | 2.8519 | 31.34 | 2 | 154.9 | 8.5 | 32.7 | 2.5 |
| 2 2 1 | 2.8412 | 31.46 | 2 | 194.2 | 13.3 | 37.6 | 3.3 |
| −2 2 3 | 2.8098 | 31.82 | 2 | 144.7 | 7.2 | 35.9 | 2.9 |
| 3 1 −3 | 2.7793 | 32.18 | 2 | 156.0 | 8.2 | 71.2 | 11.2 |
| −1 3 2 | 2.7763 | 32.22 | 2 | 151.4 | 7.7 | 43.7 | 4.2 |
| 1 3 1 | 2.7673 | 32.32 | 2 | 167.8 | 9.4 | 57.4 | 7.2 |
| 2 −3 1 | 2.7523 | 32.51 | 2 | 87.4 | 2.5 | 47.7 | 4.9 |
| −3 2 1 | 2.7093 | 33.04 | 2 | 42.5 | 0.6 | 49.7 | 5.2 |
| 3 −1 1 | 2.7082 | 33.05 | 2 | 154.5 | 7.6 | 48.1 | 4.9 |
| 2 3 −2 | 2.7072 | 33.06 | 2 | 124.8 | 4.9 | 36.3 | 2.8 |
| 2 −1 3 | 2.7066 | 33.07 | 2 | 297.6 | 28.0 | 90.1 | 17.1 |
| 2 0 3 | 2.6554 | 33.73 | 2 | 128.8 | 5.0 | 34.6 | 2.4 |
| −3 2 2 | 2.6162 | 34.25 | 2 | 203.0 | 12.1 | 21.4 | 0.9 |
| 3 2 −2 | 2.6108 | 34.32 | 2 | 255.5 | 19.1 | 76.1 | 11.4 |
| 1 3 −4 | 2.5992 | 34.48 | 2 | 114.6 | 3.8 | 54.1 | 5.7 |
| 0 4 −1 | 2.5837 | 34.69 | 2 | 89.6 | 2.3 | 53.7 | 5.5 |
| 3 2 −1 | 2.5758 | 34.80 | 2 | 197.2 | 11.0 | 47.3 | 4.3 |
| 2 −2 3 | 2.5748 | 34.82 | 2 | 137.1 | 5.3 | 27.3 | 1.4 |
| 3 0 −4 | 2.5672 | 34.92 | 2 | 78.7 | 1.7 | 59.5 | 6.7 |
| 1 2 3 | 2.5635 | 34.97 | 2 | 137.4 | 5.3 | 49.5 | 4.6 |
| 0 4 −2 | 2.5375 | 35.34 | 2 | 131.8 | 4.8 | 53.1 | 5.2 |
| 0 4 0 | 2.5220 | 35.57 | 2 | 137.2 | 5.1 | 22.2 | 0.9 |
| 1 −4 1 | 2.5117 | 35.72 | 2 | 148.5 | 5.9 | 48.4 | 4.3 |
| 1 −4 0 | 2.4965 | 35.94 | 2 | 260.2 | 17.9 | 66.6 | 8.0 |
| 1 3 2 | 2.4554 | 36.57 | 2 | 192.3 | 9.4 | 72.9 | 9.3 |
| 1 4 −1 | 2.4510 | 36.63 | 2 | 13.1 | 0.0 | 73.0 | 9.3 |
| −1 3 3 | 2.4472 | 36.69 | 2 | 161.5 | 6.6 | 20.8 | 0.7 |
| 3 −1 2 | 2.4345 | 36.89 | 2 | 217.1 | 11.8 | 58.4 | 5.9 |
| 1 4 0 | 2.3612 | 38.08 | 2 | 61.4 | 0.9 | 95.6 | 14.8 |
| −2 1 5 | 2.3577 | 38.14 | 2 | 250.0 | 14.5 | 64.4 | 6.7 |
| −2 3 3 | 2.3474 | 38.31 | 2 | 126.2 | 3.7 | 83.2 | 11.1 |
| 3 −2 2 | 2.3302 | 38.61 | 2 | 147.7 | 4.9 | 28.5 | 1.3 |
| 0 1 5 | 2.3017 | 39.10 | 2 | 51.7 | 0.6 | 96.5 | 14.4 |
| 2 −4 0 | 2.2999 | 39.14 | 2 | 154.7 | 5.2 | 58.8 | 5.3 |
| 1 3 −5 | 2.2925 | 39.27 | 2 | 406.5 | 35.9 | 158.0 | 38.3 |
| −4 1 1 | 2.2863 | 39.38 | 2 | 197.6 | 8.4 | 24.9 | 0.9 |
| 2 −4 1 | 2.2786 | 39.52 | 2 | 211.8 | 9.6 | 62.1 | 5.9 |
| 3 −3 1 | 2.2714 | 39.65 | 2 | 174.7 | 6.5 | 19.7 | 0.6 |
| 0 3 −5 | 2.2477 | 40.08 | 2 | 225.8 | 10.6 | 58.9 | 5.1 |
| 2 0 4 | 2.2472 | 40.09 | 2 | 197.7 | 8.1 | 6.4 | 0.1 |
| 4 0 0 | 2.2197 | 40.61 | 2 | 161.5 | 5.3 | 34.4 | 1.7 |
| 1 4 −4 | 2.2071 | 40.85 | 2 | 237.2 | 11.2 | 21.4 | 0.7 |
| −3 1 5 | 2.1641 | 41.70 | 2 | 347.0 | 22.9 | 119.5 | 19.7 |
| 3 −1 3 | 2.1616 | 41.75 | 2 | 148.4 | 4.2 | 76.0 | 7.9 |
| 1 3 3 | 2.1613 | 41.76 | 2 | 298.4 | 16.9 | 94.6 | 12.3 |
| 4 0 −4 | 2.1389 | 42.22 | 2 | 171.3 | 5.4 | 20.1 | 0.5 |
| −3 3 3 | 2.1255 | 42.50 | 2 | 242.6 | 10.7 | 52.9 | 3.7 |
| 4 1 0 | 2.1212 | 42.59 | 2 | 207.7 | 7.8 | 42.3 | 2.4 |
| 2 2 −6 | 2.1097 | 42.83 | 2 | 205.8 | 7.6 | 14.8 | 0.3 |
| 4 2 −2 | 2.0885 | 43.29 | 2 | 189.5 | 6.3 | 82.8 | 8.9 |
| 1 −4 4 | 2.0840 | 43.39 | 2 | 211.4 | 7.8 | 8.5 | 0.1 |
| 1 −3 5 | 2.0808 | 43.45 | 2 | 259.6 | 11.7 | 20.3 | 0.5 |
| 1 1 5 | 2.0796 | 43.48 | 2 | 30.0 | 0.2 | 65.8 | 5.5 |
| 4 2 −3 | 2.0731 | 43.63 | 2 | 272.0 | 12.7 | 77.8 | 7.7 |
| 3 −4 0 | 2.0285 | 44.63 | 2 | 199.0 | 6.5 | 17.7 | 0.4 |
| 1 3 −6 | 2.0184 | 44.87 | 2 | 201.4 | 6.5 | 111.8 | 15.2 |
| 0 5 0 | 2.0176 | 44.89 | 2 | 188.0 | 5.7 | 52.6 | 3.4 |
| 0 4 −5 | 2.0026 | 45.24 | 2 | 149.3 | 3.5 | 84.9 | 8.6 |
| 3 3 −5 | 1.9957 | 45.41 | 2 | 198.3 | 6.2 | 44.7 | 2.4 |
| 4 1 1 | 1.9837 | 45.70 | 2 | 158.3 | 3.9 | 70.8 | 5.9 |
| −1 5 1 | 1.9431 | 46.71 | 2 | 226.8 | 7.6 | 83.2 | 7.8 |
| 1 −5 3 | 1.9278 | 47.10 | 2 | 240.6 | 8.4 | 38.3 | 1.6 |
| 3 −1 4 | 1.9165 | 47.40 | 2 | 119.8 | 2.0 | 67.4 | 5.0 |
| −4 1 5 | 1.9155 | 47.42 | 2 | 78.2 | 0.9 | 67.6 | 5.0 |
| 2 −5 0 | 1.9147 | 47.44 | 2 | 39.8 | 0.2 | 80.2 | 7.1 |
| 3 4 −1 | 1.9039 | 47.73 | 2 | 205.5 | 5.9 | 49.0 | 2.6 |
| 2 −4 4 | 1.8872 | 48.18 | 2 | 146.9 | 3.0 | 99.5 | 10.6 |
| 3 0 4 | 1.8785 | 48.42 | 2 | 178.4 | 4.3 | 113.1 | 13.6 |
| −2 5 1 | 1.8712 | 48.62 | 2 | 87.5 | 1.0 | 68.0 | 4.9 |
| −1 2 6 | 1.8612 | 48.90 | 2 | 227.8 | 6.9 | 36.6 | 1.4 |
| −2 2 6 | 1.8599 | 48.93 | 2 | 124.3 | 2.0 | 92.8 | 9.0 |
| 2 5 −2 | 1.8594 | 48.95 | 2 | 183.8 | 4.5 | 70.0 | 5.1 |
| 2 5 −3 | 1.8467 | 49.31 | 2 | 217.3 | 6.1 | 71.6 | 5.3 |
| 4 3 −1 | 1.8447 | 49.36 | 2 | 202.5 | 5.3 | 106.2 | 11.6 |
| 3 3 −6 | 1.8402 | 49.49 | 2 | 64.8 | 0.5 | 68.6 | 4.8 |
| 4 2 1 | 1.8364 | 49.60 | 2 | 263.2 | 8.9 | 91.2 | 8.5 |
| 0 1 −7 | 1.8191 | 50.11 | 2 | 335.8 | 14.2 | 108.4 | 11.8 |
| −2 4 4 | 1.8134 | 50.27 | 2 | 206.2 | 5.3 | 91.4 | 8.4 |
| 0 4 4 | 1.7784 | 51.33 | 2 | 50.0 | 0.3 | 87.8 | 7.4 |
| 4 2 −6 | 1.7663 | 51.71 | 2 | 282.3 | 9.3 | 135.4 | 17.5 |
| 2 −4 5 | 1.7251 | 53.04 | 2 | 156.3 | 2.7 | 105.2 | 10.1 |
| 3 −4 4 | 1.6744 | 54.78 | 2 | 241.4 | 6.0 | 60.0 | 3.1 |
| 5 −2 1 | 1.6673 | 55.03 | 2 | 210.4 | 4.5 | 78.8 | 5.3 |
| 3 3 3 | 1.6605 | 55.28 | 2 | 73.3 | 0.5 | 80.8 | 5.6 |
| 1 2 6 | 1.6576 | 55.38 | 2 | 203.9 | 4.2 | 89.4 | 6.8 |
| 4 2 −7 | 1.6316 | 56.34 | 2 | 245.2 | 5.8 | 113.0 | 10.6 |
| −6 2 2 | 1.5050 | 61.57 | 2 | 73.3 | 0.4 | 86.5 | 5.4 |
| −6 2 3 | 1.4943 | 62.06 | 2 | 144.0 | 1.6 | 83.9 | 5.0 |
| 0 6 −7 | 1.3806 | 67.83 | 2 | 123.9 | 1.0 | 89.3 | 5.0 |
| 3 5 −8 | 1.3629 | 68.83 | 2 | 176.4 | 1.9 | 102.5 | 6.5 |

## Limits

As a test, six supercells were drawn from the harmonic phonons' own distribution of displacements, with zero-point motion. This is the rms force that the harmonic constants miss in them, as a share of the whole, at the first of 100, 300 and 600 K where it passes 40%. The test's supercell is smaller than the phonons', and has harmonic constants of its own. A large share need not shift an element's mean frequency much.

| T (K) | All atoms of F2 | Li | Na | Cl | Cu | Ga | Ag | Cs |
| --- | --- | --- | --- | --- | --- | --- | --- | --- |
| 100 | 29% | 26% | 30% | 28% | 44% | 19% | 32% | 24% |
| 300 | 46% | 46% | 49% | 45% | 59% | 31% | 45% | 40% |

Texture, absorption, anomalous scattering and diffuse scattering are left out. Each ordering is periodic, so lines that come only from its order would be weaker, broader or absent in a disordered sample. In F2 46% of the rms force at 300 K isn't harmonic, so its values at that temperature and above are rough. For Cu in F2 44% of the rms force isn't harmonic at 100 K, so that element's motion is rough from there. No separate long-range electric term is added to the phonons, so the splitting of longitudinal from transverse optical modes is missing at Γ and rough near it.
